# Growing a film: the amorphous limit and substrates: TiRe6Si2O18, polymorph S1

The nominal charges in TiRe6Si2O18 are Ti +4, Re +4, Si +4 and O -2.

Five copies of S1, of 108 atoms each, were melted in the learned potential at 4000 K, which is superheated and no melting point, and held there for 8 ps. Each liquid was relaxed as it stood, and also cooled from 3000 to 800 K at 68.8 K/ps and then relaxed.

To melt it, the crystal was expanded and heated in steps. The slowest element's mean square displacement in each step, as the median of the five, and then in each held liquid over its second half:
```
1200 K  0.32 Å²
1600 K  0.18 Å²
2000 K  0.58 Å²
2500 K  0.28 Å²
3200 K  2.06 Å²
4000 K  8.92 Å²
in the liquids: 19.9 12.2 8.5 18.5 15.7 Å²
```

Energies in meV/atom at 0 K. Strongest Bragg peak (S1 has 0.94; above 0.5 not counted as a glass). Share of the nominal anions bonded to another one.
```
melt  quench   E - E(S1)  V/V(S1)  Bragg peak  paired anions
   1  at once     +398.9     1.33        0.14           0.00
   2  at once     +453.8     1.28        0.12           0.00
   3  at once     +406.6     1.31        0.12           0.00
   4  at once     +399.3     1.34        0.23           0.00
   5  at once     +424.9     1.32        0.13           0.00
   1  cooled      +306.7     1.38        0.14           0.00
   2  cooled      +311.1     1.44        0.23           0.00
   3  cooled      +299.3     1.39        0.20           0.00
   4  cooled      +294.5     1.36        0.13           0.00
   5  cooled      +323.4     1.34        0.14           0.00
at once: 5 glasses, lowest +398.9, mean +416.7, standard deviation 23.3
cooled: 5 glasses, lowest +294.5, mean +307.0, standard deviation 11.2
```

The samples are small and were cooled in picoseconds, so a real amorphous film would lie lower, and the limit is an upper bound. The standard deviation is between melts, and leaves out the error of the potential. Only lattices were compared, with nothing calculated of the interface or of reactions at it. Matches in large cells often arise by chance. The potential's own check rates its energies of these glasses as unusually uncertain.

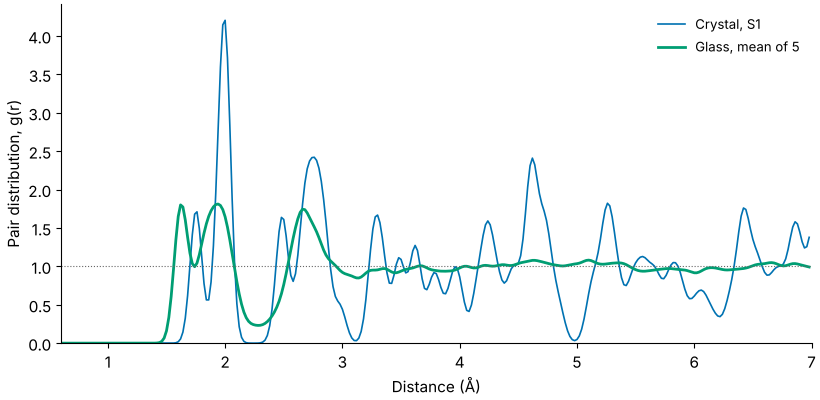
The pair distribution of all atoms in S1 and in the cooled glasses, broadened by 0.05 Å.

Each close polymorph's matches follow. Planes are indexed in the conventional cell on the first line, and a positive strain stretches the film.

```
S1: P-31m, a b c 4.617 4.617 4.642, angles 90.0 90.0 120.0, from DFT, at this ordering's positions with shared sites taken as one
substrate  face        film plane  cells, film:substrate  area (Å²)  film's strains (%)
CdTe       (1 1 1)     (0 0 1)                       1:1       18.4  -0.09 -0.09
KBr        (0 0 1)     (1 0 0)                       1:1       21.4  +0.12 -0.42
MgF2       (0 0 1)     (1 0 0)                       1:1       21.1  -0.47 -1.01
TiO2       (0 0 1)     (1 0 0)                       1:1       21.0  -0.74 -1.27
Al2O3      (0 0 0 1)   (0 0 1)                       1:1       19.5  +2.87 +2.87
MgO        (0 0 1)     (1 0 0)                       2:5       43.8  +1.39 +0.84
substrates that match: 10 of 29, the first 6 shown
```

Those substrates' conventional cells, in Å, as relaxed in r²SCAN+rVV10:
```
CdTe     F-43m     6.523 6.523 6.523
KBr      Fm-3m     6.537 6.537 6.537
MgF2     P4_2/mnm  4.595 4.595 3.030
TiO2     P4_2/mnm  4.583 4.583 2.951
Al2O3    R-3c      4.750 4.750 12.962
MgO      Fm-3m     4.187 4.187 4.187
```
